# Absorption with the atoms in motion: TaVCu18As3PO24, polymorph S51

The nominal charges in TaVCu18As3PO24 are Ta +5, V +5, Cu +1, As +5, P +5 and O -2.

## Absorption with the atoms in motion, of TaVCu18As3PO24 in polymorph S51

Structure: S39 (P1), 48 atoms

Displacing a supercell's atoms lets light drive transitions that the static crystal forbids, by momentum or by symmetry, and it shifts and smears the allowed ones. So the independent-particle spectrum of the main supercell of 144 atoms, from the calculation of the gap against temperature, is compared at rest and as displaced for 300 K. Each is VASP's, in r²SCAN+rVV10 at the held density, on a 3×3×2 mesh of 9 distinct wave vectors, with Gaussians of 0.1 eV. It is used up to 4.61 eV, within which the empty bands cover every transition. The density comes from one wave vector and the mesh need not have the crystal's symmetry, so directions that should be alike can differ a little.

### At rest

The least gap on the mesh is 0.6115 eV. VASP printed these diagonal components:

```
  frequency dependent IMAGINARY DIELECTRIC FUNCTION (independent particle, no local field effects) density-density
     E(ev)      X         Y         Z
    0.000000   -0.000000   -0.000000    0.000000
    0.100000    0.000020    0.000030    0.000008
    0.200000    0.000015    0.000013    0.000006
    0.300000    0.000008    0.000004    0.000012
    0.400000    0.000045    0.000051    0.001401
    0.500000    0.001236    0.001435    0.035495
    0.600000    0.013312    0.012775    0.129494
    0.700000    0.074027    0.061902    0.123814
    0.800000    0.228649    0.151814    0.281367
    0.900000    0.578050    0.400024    0.929501
    1.000000    1.297204    1.104354    2.437301
    1.100000    2.346432    1.799985    3.394803
    1.200000    3.322335    2.436452    3.635064
    1.300000    4.227349    3.317727    4.225615
    1.400000    4.509409    3.962521    5.342439
    1.500000    4.673345    4.246233    6.545873
    1.600000    4.159543    4.104988    7.017143
    1.700000    3.354280    3.583383    6.582174
    1.800000    3.479179    3.143394    6.006508
    1.900000    3.879417    3.152663    6.282560
    2.000000    3.983142    3.306382    5.554461
    2.100000    4.523763    3.858744    4.873513
    2.200000    4.833777    3.926454    4.734954
    2.300000    5.070258    4.120967    4.503317
    2.400000    5.406764    4.815814    4.466555
    2.500000    5.469917    5.142190    4.402643
    2.600000    5.545007    5.292658    4.141123
    2.700000    5.609619    5.470927    4.035336
    2.800000    5.655446    5.574135    4.285495
    2.900000    5.697344    5.686798    4.248246
    3.000000    5.482666    5.650588    4.237026
    3.100000    5.304657    5.634847    4.162746
    3.200000    5.294183    5.828423    3.905434
    3.300000    5.046214    5.461467    3.831712
    3.400000    4.749236    4.978871    3.672350
    3.500000    4.753968    4.880342    3.493365
    3.600000    4.772462    4.987457    3.472098
    3.700000    4.956785    4.986282    3.485656
    3.800000    4.932281    4.814227    3.381642
    3.900000    4.582892    4.625841    3.219399
    4.000000    4.338190    4.649403    3.284543
    4.100000    4.504405    4.811295    3.307339
    4.200000    4.398739    4.751226    3.143349
    4.300000    3.987637    4.439686    3.029736
    4.400000    3.622493    4.028611    2.970598
    4.500000    3.325592    3.645226    2.842653
    4.600000    3.147329    3.388722    2.696544
```

### At 300 K, pattern 1, forward

The least gap on the mesh is 0.4308 eV. VASP printed these diagonal components:

```
  frequency dependent IMAGINARY DIELECTRIC FUNCTION (independent particle, no local field effects) density-density
     E(ev)      X         Y         Z
    0.000000    0.000000   -0.000000    0.000000
    0.100000    0.008997    0.005392    0.005913
    0.200000    0.004903    0.004953    0.003493
    0.300000    0.004489    0.001962    0.046722
    0.400000    0.025132    0.011934    0.252080
    0.500000    0.102536    0.074820    0.278524
    0.600000    0.246674    0.242840    0.313541
    0.700000    0.548403    0.480470    0.739029
    0.800000    1.042600    0.771218    1.420614
    0.900000    1.479871    1.181628    2.543237
    1.000000    1.971006    1.670293    3.390359
    1.100000    2.715430    2.348527    3.910624
    1.200000    3.604779    3.189231    4.778040
    1.300000    4.168168    3.797425    5.968354
    1.400000    4.770329    3.992670    6.930379
    1.500000    5.051780    4.077350    7.028282
    1.600000    4.616909    4.030159    6.937429
    1.700000    4.326177    3.892549    6.455693
    1.800000    4.257837    3.815867    6.158982
    1.900000    4.584209    3.912817    5.952954
    2.000000    4.871668    4.141955    5.305144
    2.100000    5.271565    4.665329    4.949641
    2.200000    5.542995    5.118306    4.965390
    2.300000    5.497116    5.401767    4.885230
    2.400000    5.480683    5.257652    4.770147
    2.500000    5.738916    5.249934    4.743203
    2.600000    5.858153    5.355913    4.679917
    2.700000    5.950432    5.362222    4.704014
    2.800000    6.019838    5.216384    4.700716
    2.900000    5.869792    5.070321    4.491374
    3.000000    5.614459    4.839695    4.375511
    3.100000    5.320455    4.673608    4.437889
    3.200000    5.146148    4.636684    4.354023
    3.300000    5.037899    4.519551    4.157114
    3.400000    4.793535    4.429654    4.039319
    3.500000    4.673875    4.448687    3.895176
    3.600000    4.665190    4.479912    3.724169
    3.700000    4.608215    4.399129    3.565326
    3.800000    4.437438    4.340790    3.541004
    3.900000    4.282932    4.442263    3.479540
    4.000000    4.143598    4.383833    3.316563
    4.100000    3.968743    4.208255    3.203929
    4.200000    3.760786    3.999025    3.135543
    4.300000    3.547397    3.849913    3.088576
    4.400000    3.321014    3.784754    3.013039
    4.500000    3.145254    3.676303    2.862141
    4.600000    3.049473    3.611952    2.764856
```

### At 300 K, pattern 1, reversed

The least gap on the mesh is 0.4159 eV. VASP printed these diagonal components:

```
  frequency dependent IMAGINARY DIELECTRIC FUNCTION (independent particle, no local field effects) density-density
     E(ev)      X         Y         Z
    0.000000    0.000000    0.000000    0.000000
    0.100000    0.005397    0.007390    0.006757
    0.200000    0.004299    0.005830    0.004768
    0.300000    0.004164    0.002267    0.005456
    0.400000    0.020033    0.010123    0.027248
    0.500000    0.075493    0.052768    0.118437
    0.600000    0.207562    0.172067    0.349800
    0.700000    0.559858    0.443676    0.760542
    0.800000    1.220585    0.935026    1.520962
    0.900000    1.917500    1.522841    2.519327
    1.000000    2.602698    1.836780    3.248266
    1.100000    3.354579    2.360683    3.740523
    1.200000    4.111179    3.066442    4.260335
    1.300000    4.451874    3.683166    4.963682
    1.400000    4.252798    3.932658    5.771480
    1.500000    4.185616    4.071704    6.702081
    1.600000    4.132894    4.008967    6.993981
    1.700000    4.115806    3.929081    6.564744
    1.800000    4.215553    4.023896    6.136571
    1.900000    4.392305    4.196304    5.678684
    2.000000    4.688753    4.316632    5.346028
    2.100000    4.961152    4.341305    5.035641
    2.200000    5.073213    4.548479    4.703814
    2.300000    5.075357    4.797452    4.560861
    2.400000    5.106351    4.931887    4.457499
    2.500000    5.007782    5.226840    4.403075
    2.600000    4.900924    5.227361    4.536040
    2.700000    4.985336    5.311378    4.482200
    2.800000    5.163681    5.457636    4.376961
    2.900000    5.270283    5.423233    4.147892
    3.000000    5.239929    5.291415    3.891384
    3.100000    5.101319    5.158646    3.695908
    3.200000    5.103869    5.152100    3.559981
    3.300000    4.980872    5.173991    3.515381
    3.400000    4.775604    5.117759    3.425161
    3.500000    4.615822    5.128141    3.358281
    3.600000    4.406605    5.036491    3.329234
    3.700000    4.324911    5.068401    3.339744
    3.800000    4.306239    5.104275    3.333229
    3.900000    4.112762    5.026849    3.334627
    4.000000    3.966644    4.786202    3.209264
    4.100000    3.832095    4.462935    3.119847
    4.200000    3.681582    4.243536    3.081689
    4.300000    3.524616    4.046931    3.021524
    4.400000    3.398710    3.826851    2.949151
    4.500000    3.347183    3.628038    2.867668
    4.600000    3.284226    3.456302    2.809339
```

### At 300 K, pattern 2, forward

The least gap on the mesh is 0.3686 eV. VASP printed these diagonal components:

```
  frequency dependent IMAGINARY DIELECTRIC FUNCTION (independent particle, no local field effects) density-density
     E(ev)      X         Y         Z
    0.000000   -0.000000    0.000000    0.000000
    0.100000    0.014236    0.009435    0.005189
    0.200000    0.015910    0.010733    0.020073
    0.300000    0.011011    0.013242    0.155430
    0.400000    0.053536    0.033995    0.300463
    0.500000    0.154387    0.104327    0.373730
    0.600000    0.304641    0.377124    0.701127
    0.700000    0.599104    0.822286    1.374730
    0.800000    1.143089    1.139238    2.153095
    0.900000    1.718011    1.606836    3.080315
    1.000000    2.111963    2.172726    3.638804
    1.100000    2.649849    2.598672    3.762527
    1.200000    3.444782    3.025397    4.514317
    1.300000    4.096926    3.514922    5.918738
    1.400000    4.268748    3.787159    6.497367
    1.500000    4.483296    4.069966    6.948491
    1.600000    4.535091    3.884093    6.639602
    1.700000    4.469338    3.603558    5.854371
    1.800000    4.347621    3.532847    5.297848
    1.900000    4.529033    3.613307    5.082493
    2.000000    4.774195    3.851333    5.019717
    2.100000    5.059961    4.083572    4.817732
    2.200000    5.284893    4.364039    4.772716
    2.300000    5.562350    4.727661    4.585626
    2.400000    5.653404    5.151004    4.455494
    2.500000    5.634689    5.342160    4.485607
    2.600000    5.555285    5.306410    4.392649
    2.700000    5.527172    5.241253    4.312552
    2.800000    5.460517    5.177057    4.218540
    2.900000    5.399343    5.192948    4.097701
    3.000000    5.295483    5.208544    4.146768
    3.100000    5.018340    5.117524    4.163045
    3.200000    4.811177    5.070900    4.084279
    3.300000    4.695062    4.937963    3.967467
    3.400000    4.597136    4.813231    3.845240
    3.500000    4.705869    4.731630    3.792346
    3.600000    4.784941    4.726647    3.781047
    3.700000    4.683429    4.741133    3.619828
    3.800000    4.633729    4.528957    3.434440
    3.900000    4.625460    4.483160    3.419013
    4.000000    4.539656    4.559574    3.403110
    4.100000    4.245643    4.508094    3.293174
    4.200000    4.025418    4.370491    3.205627
    4.300000    3.879572    4.224087    3.154312
    4.400000    3.678225    3.986727    3.181302
    4.500000    3.537060    3.725812    3.101562
    4.600000    3.403844    3.552189    2.869440
```

### At 300 K, pattern 2, reversed

The least gap on the mesh is 0.3811 eV. VASP printed these diagonal components:

```
  frequency dependent IMAGINARY DIELECTRIC FUNCTION (independent particle, no local field effects) density-density
     E(ev)      X         Y         Z
    0.000000    0.000000    0.000000   -0.000000
    0.100000    0.007653    0.008532    0.006898
    0.200000    0.006964    0.009520    0.011771
    0.300000    0.012208    0.022785    0.099700
    0.400000    0.052724    0.079472    0.217250
    0.500000    0.178071    0.163883    0.274748
    0.600000    0.416649    0.306151    0.698880
    0.700000    0.833202    0.691178    1.493505
    0.800000    1.538522    1.321562    2.482752
    0.900000    2.268329    2.078742    3.442142
    1.000000    2.618982    2.460125    4.018152
    1.100000    3.252734    2.970947    4.493954
    1.200000    3.926383    3.343310    4.681189
    1.300000    4.275178    3.577081    5.252794
    1.400000    4.518188    3.761779    5.904765
    1.500000    4.435642    3.881652    6.175232
    1.600000    4.215098    4.122313    6.251226
    1.700000    4.133149    4.260537    6.137144
    1.800000    4.245055    4.428484    6.063135
    1.900000    4.508326    4.461728    5.503352
    2.000000    4.758102    4.357844    5.288156
    2.100000    4.889219    4.462652    5.080695
    2.200000    5.169417    4.656873    5.023151
    2.300000    5.664652    4.846276    4.952553
    2.400000    5.929377    5.025040    4.622992
    2.500000    5.703789    5.138086    4.535977
    2.600000    5.362713    5.177688    4.459122
    2.700000    5.188442    5.262657    4.497402
    2.800000    5.110856    5.267564    4.507668
    2.900000    5.035841    5.158831    4.355255
    3.000000    4.851620    5.139349    4.154699
    3.100000    4.816606    5.248067    4.122846
    3.200000    4.829442    5.301869    4.038954
    3.300000    4.754755    5.193739    3.777530
    3.400000    4.642770    5.090171    3.667449
    3.500000    4.585501    4.908590    3.669460
    3.600000    4.624227    4.719053    3.652087
    3.700000    4.700058    4.643747    3.589336
    3.800000    4.560313    4.565533    3.583860
    3.900000    4.495335    4.615693    3.636326
    4.000000    4.385086    4.581217    3.602152
    4.100000    4.168854    4.414401    3.452950
    4.200000    3.939142    4.177322    3.287767
    4.300000    3.681463    3.928195    3.085407
    4.400000    3.509112    3.695541    2.917925
    4.500000    3.406697    3.575856    2.834696
    4.600000    3.354066    3.486596    2.757585
```

### The onset and the weight

VASP's data file has the same curves more finely. Averaged over the three directions, over steps of 0.02 eV, and over each pair of arrangements, they are:

```
E (eV), at rest, pattern 1, pattern 2
0.02 0.0000 0.0022 0.0019
0.04 0.0000 0.0041 0.0038
0.06 0.0000 0.0054 0.0056
0.08 0.0000 0.0063 0.0072
0.10 0.0000 0.0066 0.0086
0.12 0.0000 0.0065 0.0097
0.14 0.0000 0.0062 0.0104
0.16 0.0000 0.0057 0.0109
0.18 0.0000 0.0052 0.0115
0.20 0.0000 0.0047 0.0126
0.22 0.0000 0.0044 0.0151
0.24 0.0000 0.0045 0.0199
0.26 0.0000 0.0053 0.0277
0.28 0.0000 0.0073 0.0386
0.30 0.0000 0.0110 0.0525
0.32 0.0000 0.0167 0.0681
0.34 0.0000 0.0245 0.0840
0.36 0.0001 0.0344 0.0987
0.38 0.0002 0.0458 0.1116
0.40 0.0005 0.0577 0.1229
0.42 0.0011 0.0696 0.1340
0.44 0.0024 0.0810 0.1466
0.46 0.0045 0.0922 0.1624
0.48 0.0079 0.1039 0.1827
0.50 0.0128 0.1173 0.2086
0.52 0.0194 0.1339 0.2414
0.54 0.0273 0.1549 0.2824
0.56 0.0359 0.1816 0.3331
0.58 0.0442 0.2150 0.3949
0.60 0.0518 0.2559 0.4681
0.62 0.0581 0.3051 0.5523
0.64 0.0637 0.3628 0.6460
0.66 0.0695 0.4293 0.7477
0.68 0.0767 0.5048 0.8558
0.70 0.0868 0.5892 0.9693
0.72 0.1012 0.6829 1.0882
0.74 0.1208 0.7861 1.2130
0.76 0.1468 0.8989 1.3445
0.78 0.1799 1.0212 1.4836
0.80 0.2212 1.1523 1.6301
0.82 0.2724 1.2906 1.7821
0.84 0.3357 1.4338 1.9364
0.86 0.4147 1.5787 2.0883
0.88 0.5139 1.7219 2.2325
0.90 0.6376 1.8603 2.3648
0.92 0.7888 1.9917 2.4824
0.94 0.9675 2.1153 2.5852
0.96 1.1700 2.2318 2.6755
0.98 1.3886 2.3435 2.7577
1.00 1.6126 2.4534 2.8369
1.02 1.8308 2.5649 2.9178
1.04 2.0336 2.6811 3.0034
1.06 2.2150 2.8039 3.0944
1.08 2.3738 2.9343 3.1900
1.10 2.5129 3.0721 3.2882
1.12 2.6385 3.2167 3.3879
1.14 2.7576 3.3669 3.4894
1.16 2.8766 3.5213 3.5943
1.18 3.0002 3.6781 3.7049
1.20 3.1319 3.8348 3.8230
1.22 3.2738 3.9881 3.9482
1.24 3.4265 4.1345 4.0775
1.26 3.5887 4.2705 4.2061
1.28 3.7563 4.3940 4.3281
1.30 3.9230 4.5047 4.4383
1.32 4.0820 4.6042 4.5337
1.34 4.2284 4.6952 4.6137
1.36 4.3616 4.7807 4.6805
1.38 4.4852 4.8628 4.7378
1.40 4.6049 4.9414 4.7895
1.42 4.7254 5.0142 4.8388
1.44 4.8471 5.0777 4.8865
1.46 4.9652 5.1285 4.9311
1.48 5.0706 5.1644 4.9697
1.50 5.1532 5.1853 4.9982
1.52 5.2048 5.1924 5.0137
1.54 5.2221 5.1880 5.0145
1.56 5.2062 5.1738 5.0011
1.58 5.1614 5.1509 4.9756
1.60 5.0926 5.1196 4.9409
1.62 5.0036 5.0802 4.9003
1.64 4.8967 5.0338 4.8574
1.66 4.7743 4.9828 4.8152
1.68 4.6415 4.9306 4.7766
1.70 4.5073 4.8811 4.7434
1.72 4.3844 4.8384 4.7164
1.74 4.2860 4.8053 4.6951
1.76 4.2227 4.7832 4.6784
1.78 4.1987 4.7716 4.6647
1.80 4.2115 4.7685 4.6525
1.82 4.2518 4.7710 4.6412
1.84 4.3072 4.7761 4.6308
1.86 4.3640 4.7813 4.6223
1.88 4.4102 4.7849 4.6172
1.90 4.4366 4.7861 4.6167
1.92 4.4383 4.7847 4.6216
1.94 4.4154 4.7816 4.6314
1.96 4.3739 4.7782 4.6449
1.98 4.3249 4.7765 4.6600
2.00 4.2826 4.7787 4.6748
2.02 4.2605 4.7866 4.6878
2.04 4.2669 4.8010 4.6989
2.06 4.3018 4.8210 4.7090
2.08 4.3569 4.8450 4.7195
2.10 4.4181 4.8708 4.7326
2.12 4.4707 4.8965 4.7501
2.14 4.5045 4.9214 4.7733
2.16 4.5168 4.9456 4.8030
2.18 4.5119 4.9692 4.8386
2.20 4.4985 4.9919 4.8786
2.22 4.4864 5.0125 4.9206
2.24 4.4835 5.0288 4.9615
2.26 4.4947 5.0387 4.9987
2.28 4.5221 5.0409 5.0305
2.30 4.5657 5.0360 5.0562
2.32 4.6233 5.0262 5.0768
2.34 4.6911 5.0149 5.0940
2.36 4.7634 5.0055 5.1098
2.38 4.8337 5.0005 5.1250
2.40 4.8955 5.0011 5.1394
2.42 4.9440 5.0071 5.1515
2.44 4.9770 5.0177 5.1590
2.46 4.9957 5.0314 5.1599
2.48 5.0034 5.0466 5.1533
2.50 5.0048 5.0615 5.1397
2.52 5.0034 5.0744 5.1210
2.54 5.0014 5.0839 5.0997
2.56 4.9991 5.0896 5.0782
2.58 4.9963 5.0921 5.0588
2.60 4.9930 5.0931 5.0425
2.62 4.9908 5.0949 5.0301
2.64 4.9923 5.0995 5.0210
2.66 5.0002 5.1078 5.0145
2.68 5.0160 5.1193 5.0095
2.70 5.0389 5.1326 5.0049
2.72 5.0667 5.1454 4.9994
2.74 5.0959 5.1555 4.9923
2.76 5.1240 5.1613 4.9830
2.78 5.1494 5.1615 4.9711
2.80 5.1715 5.1555 4.9569
2.82 5.1901 5.1433 4.9408
2.84 5.2044 5.1254 4.9237
2.86 5.2133 5.1025 4.9063
2.88 5.2154 5.0754 4.8895
2.90 5.2104 5.0453 4.8733
2.92 5.1988 5.0131 4.8579
2.94 5.1825 4.9795 4.8428
2.96 5.1635 4.9449 4.8280
2.98 5.1435 4.9101 4.8134
3.00 5.1235 4.8755 4.7995
3.02 5.1037 4.8418 4.7865
3.04 5.0841 4.8101 4.7749
3.06 5.0653 4.7808 4.7647
3.08 5.0482 4.7545 4.7557
3.10 5.0344 4.7315 4.7478
3.12 5.0253 4.7119 4.7400
3.14 5.0209 4.6954 4.7314
3.16 5.0195 4.6817 4.7209
3.18 5.0171 4.6699 4.7071
3.20 5.0086 4.6587 4.6892
3.22 4.9893 4.6466 4.6670
3.24 4.9560 4.6320 4.6410
3.26 4.9082 4.6134 4.6126
3.28 4.8481 4.5906 4.5833
3.30 4.7796 4.5640 4.5545
3.32 4.7075 4.5349 4.5274
3.34 4.6366 4.5052 4.5025
3.36 4.5711 4.4771 4.4801
3.38 4.5140 4.4519 4.4602
3.40 4.4675 4.4304 4.4428
3.42 4.4322 4.4124 4.4283
3.44 4.4072 4.3968 4.4168
3.46 4.3910 4.3825 4.4084
3.48 4.3812 4.3682 4.4027
3.50 4.3761 4.3533 4.3990
3.52 4.3747 4.3375 4.3961
3.54 4.3770 4.3212 4.3933
3.56 4.3837 4.3047 4.3899
3.58 4.3951 4.2888 4.3859
3.60 4.4109 4.2737 4.3813
3.62 4.4291 4.2598 4.3759
3.64 4.4473 4.2473 4.3690
3.66 4.4626 4.2363 4.3597
3.68 4.4726 4.2265 4.3468
3.70 4.4758 4.2177 4.3293
3.72 4.4716 4.2095 4.3076
3.74 4.4597 4.2016 4.2831
3.76 4.4399 4.1937 4.2582
3.78 4.4118 4.1855 4.2358
3.80 4.3756 4.1771 4.2182
3.82 4.3322 4.1681 4.2070
3.84 4.2837 4.1580 4.2023
3.86 4.2334 4.1460 4.2031
3.88 4.1853 4.1312 4.2073
3.90 4.1433 4.1129 4.2124
3.92 4.1105 4.0906 4.2159
3.94 4.0888 4.0644 4.2155
3.96 4.0787 4.0346 4.2096
3.98 4.0799 4.0020 4.1972
4.00 4.0912 3.9676 4.1781
4.02 4.1109 3.9325 4.1527
4.04 4.1363 3.8976 4.1222
4.06 4.1639 3.8636 4.0879
4.08 4.1892 3.8309 4.0513
4.10 4.2069 3.7994 4.0139
4.12 4.2128 3.7689 3.9766
4.14 4.2042 3.7390 3.9401
4.16 4.1805 3.7094 3.9043
4.18 4.1438 3.6798 3.8692
4.20 4.0974 3.6504 3.8343
4.22 4.0449 3.6214 3.7994
4.24 3.9893 3.5931 3.7644
4.26 3.9327 3.5657 3.7292
4.28 3.8758 3.5392 3.6940
4.30 3.8190 3.5132 3.6589
4.32 3.7624 3.4873 3.6241
4.34 3.7063 3.4614 3.5900
4.36 3.6507 3.4352 3.5569
4.38 3.5955 3.4088 3.5251
4.40 3.5406 3.3823 3.4949
4.42 3.4854 3.3558 3.4662
4.44 3.4301 3.3295 3.4390
4.46 3.3751 3.3036 3.4130
4.48 3.3217 3.2785 3.3880
4.50 3.2714 3.2545 3.3636
4.52 3.2255 3.2323 3.3396
4.54 3.1841 3.2122 3.3155
4.56 3.1465 3.1941 3.2906
4.58 3.1115 3.1778 3.2645
```

Each is summed from zero, a row standing for 0.01 eV on either side, and the table gives the photon energy by which the area reaches each value. Areas are used since the mesh leaves spikes in the curve itself.

| Area under ε₂ from zero (eV) | Reached at rest by (eV) | At 300 K, pattern 1 (eV) | At 300 K, pattern 2 (eV) | Shift (meV) |
| --- | --- | --- | --- | --- |
| 0.01 | 0.696 | 0.468 | 0.372 | −276 ± 48 |
| 0.03 | 0.822 | 0.597 | 0.505 | −271 ± 46 |
| 0.1 | 0.945 | 0.742 | 0.664 | −242 ± 39 |
| 0.3 | 1.065 | 0.896 | 0.823 | −205 ± 37 |
| 1 | 1.296 | 1.161 | 1.091 | −170 ± 35 |
| 3 | 1.715 | 1.588 | 1.550 | −146 ± 19 |

The area in each window, in eV, shows how the motion changes the absorption there.

| Window (eV) | At rest | At 300 K |
| --- | --- | --- |
| 0.0 to 0.5 | 0.0005 | 0.0212 ± 0.0078 |
| 0.5 to 1.0 | 0.1721 | 0.6020 ± 0.0915 |
| 1.0 to 1.5 | 1.7619 | 2.0244 ± 0.0034 |
| 1.5 to 2.0 | 2.3011 | 2.4167 ± 0.0373 |
| 2.0 to 2.5 | 2.3006 | 2.4771 ± 0.0044 |
| 2.5 to 3.0 | 2.5485 | 2.5130 ± 0.0285 |
| 3.0 to 3.5 | 2.4033 | 2.3010 ± 0.0019 |
| 3.5 to 4.0 | 2.1631 | 2.1194 ± 0.0244 |
| 4.0 to 4.5 | 1.9371 | 1.8362 ± 0.0411 |

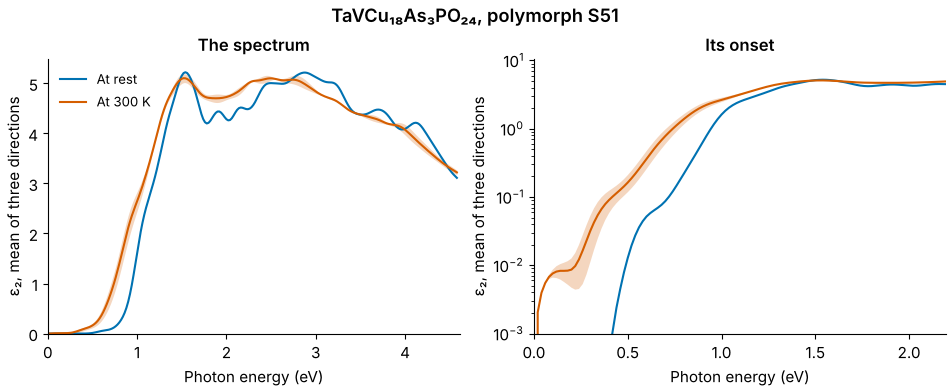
The imaginary part of the permittivity in a supercell of 144 atoms, at rest and displaced as at 300 K, on a linear and a logarithmic scale. The shading spans the two pairs of arrangements. Both curves have the same Gaussian smearing of 0.1 eV.

### Limits

The mesh's least gap at rest is 0.61 eV, against 0.58 eV at the wave vectors where the gap's shift is followed. A mesh this coarse can leave false peaks in either curve, and no finer one was tried.

The smallest areas can follow the smearing's tail and each arrangement's outermost levels, whose least gaps on the mesh are 0.43, 0.42, 0.37 and 0.38 eV. Those depend on the supercell's size, so these shifts aren't the gap's.

Electrons and holes don't interact, the gap is that of r²SCAN+rVV10, and spin–orbit coupling, thermal expansion and polar waves longer than the supercell are left out.

The bars are half the difference between two pairs of arrangements, and at least one in the last digit. They cover sampling alone, and two pairs can agree by chance.

The displacements are those of PET-MAD's harmonic phonons, and DFT's restoring work on them is 1.18 times the harmonic one.

### Wall time and hardware

VASP, r²SCAN+rVV10, self-consistent density and optical spectrum of a supercell of 144 atoms: a median of 116 min of wall time each (106 to 127 over 5 runs, to the nearest minute), on 60 virtual x86-64 CPUs of shared hosts, with one rank on each or on every other one
